# Inelastic neutron scattering: Se4Si3Cl4, polymorph S1

The nominal charges in Se4Si3Cl4 are Se +4, Si -4 and Cl -1.

The phonons here are calculated in the learned interatomic potential that was used for the structure search.

A neutron that creates a phonon loses that phonon's energy, so the scattering at each momentum transfer Q maps the spectrum. For one mode of angular frequency ω and eigenvector e, the strength is |Σ b·exp(−Q·U·Q/2)·(Q·e)/√m|²·(n + 1)·ħ/(2ω). Σ runs over the primitive cell's N atoms, b is the natural element's coherent scattering length in pymatgen's table, U the atom's mean square displacement, m its mass and n the mode's occupation. The dynamical matrix is taken at Q with the atoms' positions in its phases, so e already holds the phase factor through which the atoms interfere. S(Q, E) is the sum of the strengths in an energy bin, averaged over the directions of Q, and divided by N and by the bin's width. Modes under 0.1 THz are left out.

## Polymorph S1

The phonons are the learned potential's, from a supercell of 1606 atoms. In each of 40 shells of Q, 0.25 1/Å thick, 100 vectors were drawn at random. The table gives S(Q, E) in thousandths of fm² per meV and atom, averaged over ranges of Q in 1/Å. Empty rows are skipped. Below the optical modes the scattering comes from few of the vectors, and is the least sure. Warming fills the low modes, but its thermal factor also weakens every one-phonon line, so the warm spectrum can lie under the cold one at high energies.

| Energy (meV) | 20 K, Q 0 to 2 | 20 K, Q 2 to 4 | 20 K, Q 4 to 6 | 20 K, Q 6 to 8 | 20 K, Q 8 to 10 | 300 K, Q 2 to 10 |
| --- | --- | --- | --- | --- | --- | --- |
| 0.0 to 2.1 | 2.8 | 84.5 | 153.2 | 237.4 | 280.5 | 575.1 |
| 2.1 to 4.2 | 21.5 | 199.9 | 439.3 | 820.4 | 1006.7 | 961.3 |
| 4.2 to 6.3 | 41.1 | 359.6 | 785.5 | 1426.5 | 1823.1 | 1016.2 |
| 6.3 to 8.4 | 38.1 | 276.3 | 698.7 | 1197.4 | 1659.6 | 729.8 |
| 8.4 to 10.5 | 5.8 | 46.9 | 114.4 | 188.8 | 301.3 | 179.0 |
| 10.5 to 12.6 | 3.3 | 27.1 | 68.8 | 119.1 | 190.5 | 105.9 |
| 12.6 to 14.7 | 1.6 | 16.4 | 40.5 | 73.7 | 120.5 | 57.7 |
| 14.7 to 16.8 | 0.8 | 10.5 | 25.3 | 47.9 | 65.4 | 33.2 |
| 16.8 to 18.9 | 6.7 | 47.7 | 112.6 | 179.6 | 263.9 | 70.6 |
| 18.9 to 21.0 | 7.2 | 46.1 | 119.1 | 187.1 | 256.6 | 56.1 |
| 21.0 to 23.1 | 0.6 | 5.8 | 13.6 | 27.7 | 45.5 | 17.4 |
| 23.1 to 25.2 | 0.0 | 0.0 | 0.2 | 0.1 | 0.5 | 0.2 |
| 25.2 to 27.3 | 4.7 | 35.9 | 80.6 | 157.4 | 198.3 | 37.9 |
| 27.3 to 29.4 | 4.9 | 39.1 | 91.0 | 163.3 | 212.4 | 35.1 |
| 29.4 to 31.5 | 1.2 | 6.9 | 18.8 | 35.1 | 54.5 | 16.9 |
| 44.1 to 46.2 | 0.7 | 2.6 | 8.3 | 14.3 | 21.6 | 6.1 |
| 46.2 to 48.3 | 0.2 | 0.8 | 2.5 | 4.3 | 6.4 | 1.8 |
| 48.3 to 50.4 | 0.7 | 3.1 | 9.8 | 17.0 | 22.4 | 7.3 |
| 50.4 to 52.5 | 0.2 | 1.0 | 1.7 | 3.1 | 4.5 | 0.9 |
| 52.5 to 54.6 | 3.6 | 15.3 | 39.0 | 64.1 | 86.5 | 14.2 |
| 54.6 to 56.7 | 0.4 | 1.8 | 5.6 | 9.8 | 14.5 | 4.1 |
| 56.7 to 58.8 | 0.3 | 1.3 | 4.6 | 7.9 | 13.0 | 3.4 |
| 58.8 to 60.9 | 0.6 | 2.1 | 6.9 | 12.2 | 16.8 | 4.7 |
| 60.9 to 63.0 | 0.6 | 2.3 | 7.2 | 12.4 | 17.6 | 4.8 |
| 63.0 to 65.1 | 0.1 | 0.4 | 1.1 | 2.4 | 3.8 | 0.9 |
| 73.5 to 75.6 | 0.7 | 3.6 | 11.2 | 16.2 | 27.0 | 3.0 |
| 75.6 to 77.7 | 1.3 | 5.7 | 18.6 | 24.9 | 41.2 | 4.9 |
| 77.7 to 79.8 | 0.5 | 2.4 | 7.3 | 9.7 | 13.5 | 1.9 |
| 79.8 to 81.9 | 0.0 | 0.1 | 0.2 | 0.2 | 0.6 | 0.0 |

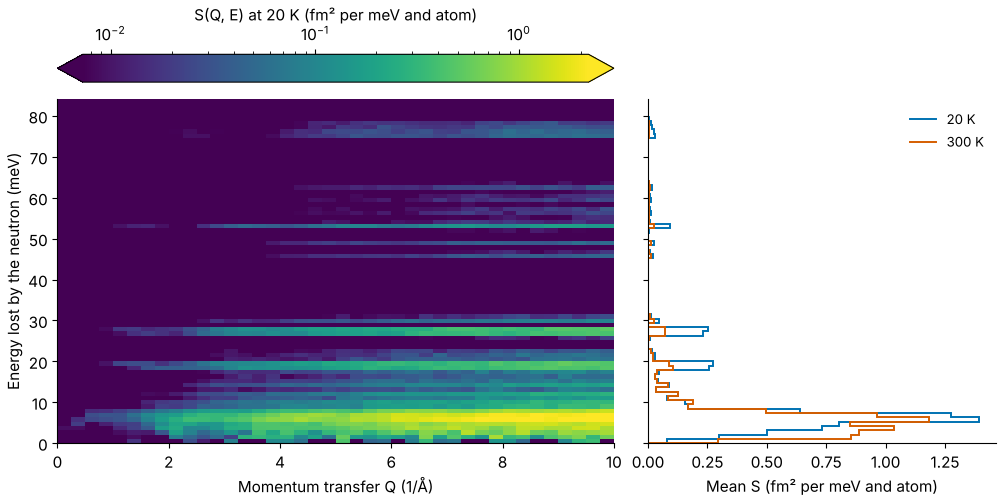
The coherent one-phonon scattering by a powder of S1 at 20 K (left, on a logarithmic scale), and its mean over Q from 2 to 10 1/Å at two temperatures (right). The speckle comes from sampling 100 vectors in each shell of Q.

These are the peaks of the mean spectrum at 20 K. A peak is a bin, 1.05 meV wide, that stands over three combined standard errors above the dip between it and any higher one. The search starts after the first bin that lies wholly above 0.1 THz, and at most the ten highest are listed.

| Energy (meV) | THz | S (fm² per meV and atom) | Standard error of S over ten batches of directions |
| --- | --- | --- | --- |
| 5.8 | 1.40 | 1.3943 | ±0.0196 |
| 12.1 | 2.92 | 0.1246 | ±0.0026 |
| 14.2 | 3.43 | 0.0901 | ±0.0024 |
| 19.4 | 4.70 | 0.2751 | ±0.0036 |
| 27.8 | 6.73 | 0.2529 | ±0.0033 |
| 29.9 | 7.24 | 0.0462 | ±0.0008 |
| 45.7 | 11.05 | 0.0218 | ±0.0004 |
| 48.9 | 11.81 | 0.0249 | ±0.0004 |
| 53.1 | 12.83 | 0.0931 | ±0.0016 |
| 75.1 | 18.16 | 0.0290 | ±0.0006 |

## Limits

As a test, six supercells were drawn from the harmonic phonons' own distribution of displacements, with zero-point motion. This is the rms force that the harmonic constants miss in them, as a share of the whole, at the first of 100, 300 and 600 K where it passes 40%. The test's supercell is smaller than the phonons', and has harmonic constants of its own. A large share need not shift an element's mean frequency much.

| T (K) | All atoms of S1 | Si | Cl | Se |
| --- | --- | --- | --- | --- |
| 300 | 29% | 22% | 44% | 20% |
| 600 | 42% | 31% | 61% | 28% |

The bars cover the sampling alone. Incoherent scattering, absorption, scattering by several phonons and the modes' widths are left out, as is which Q and E an instrument can reach. In S1 42% of the rms force at 600 K isn't harmonic, so its values at that temperature and above are rough. For Cl in S1 44% of the rms force isn't harmonic at 300 K, so that element's motion is rough from there. No separate long-range electric term is added to the phonons, so the splitting of longitudinal from transverse optical modes is missing at Γ and rough near it.
